# The vibrations of Sc3Si2As3F32

The nominal charges in Sc3Si2As3F32 are Sc +3, Si +4, As +5 and F -1. These are the harmonic vibrations of its low states, in a learned interatomic potential.

## S1, at 0.0 meV/atom

Harmonic phonons, in a supercell of 80 atoms: the mean frequency is 10.71 THz and the highest 31.85 THz.
This small supercell only interpolates most wave vectors, so imaginary modes in it are weak evidence of instability. They came out at q = (0, 0.5, 0), 2.22i THz (its cell is too large to follow); q = (0, 0.5, 0.5), 2.21i THz (its cell is too large to follow); q = (0.5, 0, 0.5), 1.84i THz (its cell is too large to follow); q = (0.5, 0, 0), 1.66i THz (its cell is too large to follow).
On the mesh, 2.9% of the modes came out below 0.3i THz. Imaginary modes count as real in what follows.
The zero-point energy is 66.9 meV/atom. The vibrational free energy is 28.2 meV/atom at 300 K and -207.0 at 900 K, with entropies of 2.88 and 5.79 k per atom.

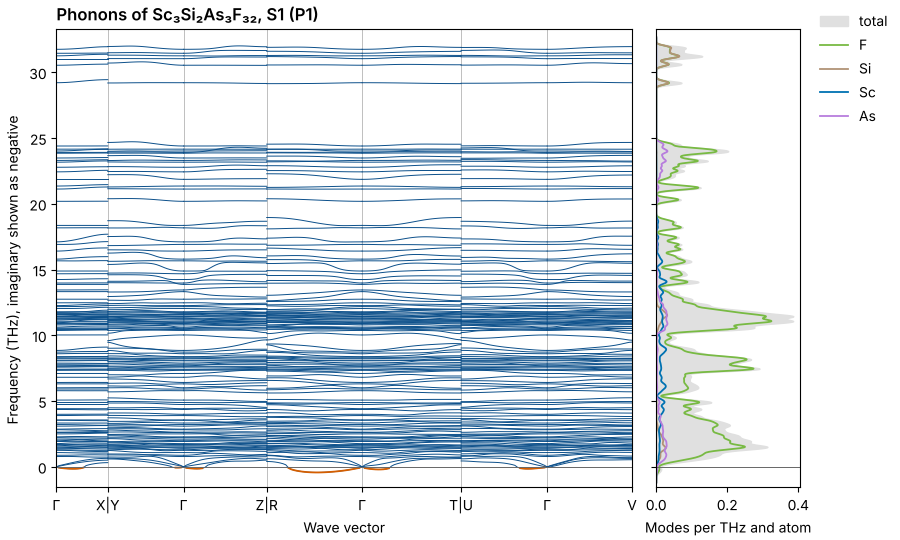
The phonon dispersion of S1, the lowest state, and its density of states by element, from finite displacements in a supercell of 1280 atoms in the learned potential, with no splitting of longitudinal and transverse optical modes at Γ. A branch dips to 0.43i THz, but only where it is interpolated: at the wave vectors that the supercell holds, none is imaginary. The search's smaller supercell had given 2.22i THz at q = (0, 0.5, 0), which this one doesn't bear out. The top tenth of the frequency range, which ends near 32.0 THz, is 50% Si and 50% F by kinetic energy, and the lowest 15% of the modes are 77% F.

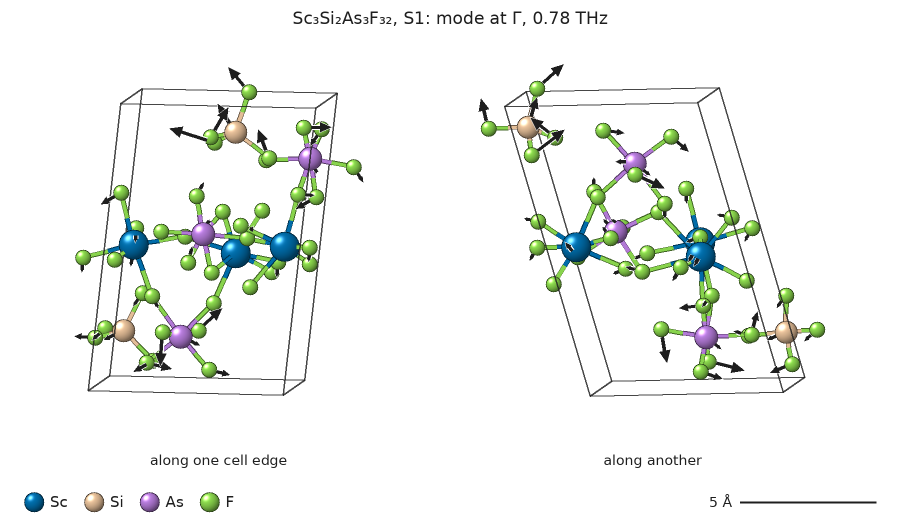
The lowest optical mode at Γ, in S1: 0.78 THz (26 cm⁻¹). By kinetic energy it is 83% F. The arrows give the atoms' displacements, much enlarged and seen along two edges of the cell. Those under 15% of the largest are left out.

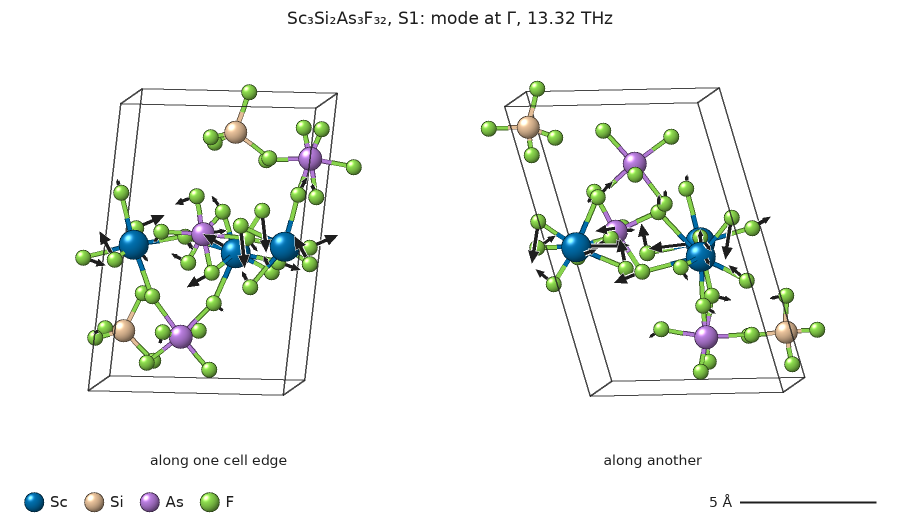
The mode at Γ in which Sc carries most of the motion, in S1: 13.32 THz (444 cm⁻¹). By kinetic energy it is 56% Sc and 38% F. The arrows give the atoms' displacements, much enlarged and seen along two edges of the cell. Those under 15% of the largest are left out.

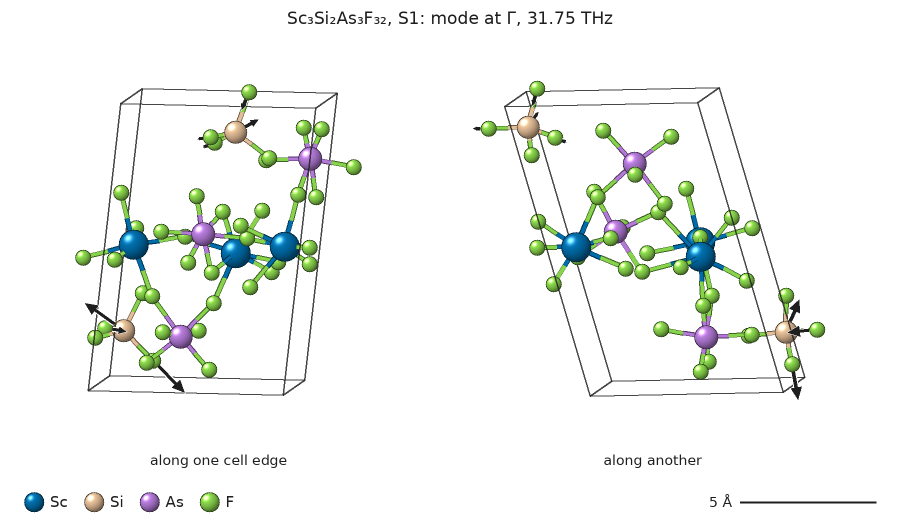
The highest mode at Γ, in S1: 31.75 THz (1059 cm⁻¹). By kinetic energy it is 51% Si and 49% F. The arrows give the atoms' displacements, much enlarged and seen along two edges of the cell. Those under 15% of the largest are left out.

## S2, at +0.1 meV/atom

Harmonic phonons, in a supercell of 80 atoms: the mean frequency is 10.69 THz and the highest 31.58 THz.
This small supercell only interpolates most wave vectors, so imaginary modes in it are weak evidence of instability. They came out at q = (0, 0.5, 0.5), 2.70i THz (its cell is too large to follow); q = (0, 0.5, 0), 2.67i THz (its cell is too large to follow); q = (0.5, 0, 0), 2.26i THz (its cell is too large to follow); q = (0.5, 0, 0.5), 2.23i THz (its cell is too large to follow).
On the mesh, 3.4% of the modes came out below 0.3i THz. Imaginary modes count as real in what follows.
The zero-point energy is 66.9 meV/atom. The vibrational free energy is 28.6 meV/atom at 300 K and -205.9 at 900 K, with entropies of 2.87 and 5.78 k per atom.

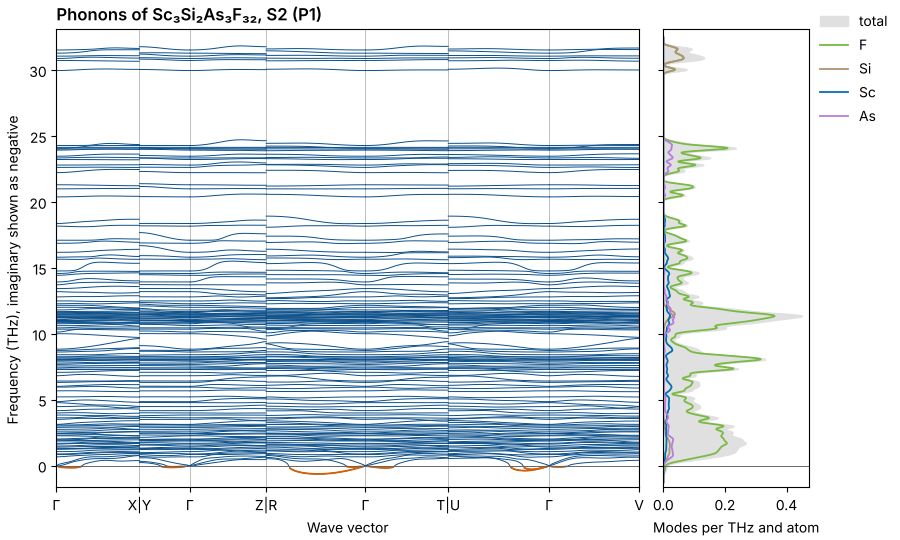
The phonon dispersion of S2, at +0.1 meV/atom, and its density of states by element, from finite displacements in a supercell of 1280 atoms in the learned potential, with no splitting of longitudinal and transverse optical modes at Γ. A branch dips to 0.63i THz, but only where it is interpolated: at the wave vectors that the supercell holds, none is imaginary. The search's smaller supercell had given 2.70i THz at q = (0, 0.5, 0.5), which this one doesn't bear out. The top tenth of the frequency range, which ends near 31.8 THz, is 50% Si and 49% F by kinetic energy, and the lowest 15% of the modes are 76% F.

## S3, at +0.2 meV/atom

Harmonic phonons, in a supercell of 80 atoms: the mean frequency is 10.71 THz and the highest 31.94 THz.
This small supercell only interpolates most wave vectors, so imaginary modes in it are weak evidence of instability. They came out at q = (0, 0.5, 0.5), 2.37i THz (its cell is too large to follow); q = (0, 0.5, 0), 2.33i THz (its cell is too large to follow); q = (0.5, 0, 0.5), 1.93i THz (its cell is too large to follow); q = (0.5, 0, 0), 1.72i THz (its cell is too large to follow).
On the mesh, 2.9% of the modes came out below 0.3i THz. Imaginary modes count as real in what follows.
The zero-point energy is 66.9 meV/atom. The vibrational free energy is 28.4 meV/atom at 300 K and -206.4 at 900 K, with entropies of 2.88 and 5.79 k per atom.

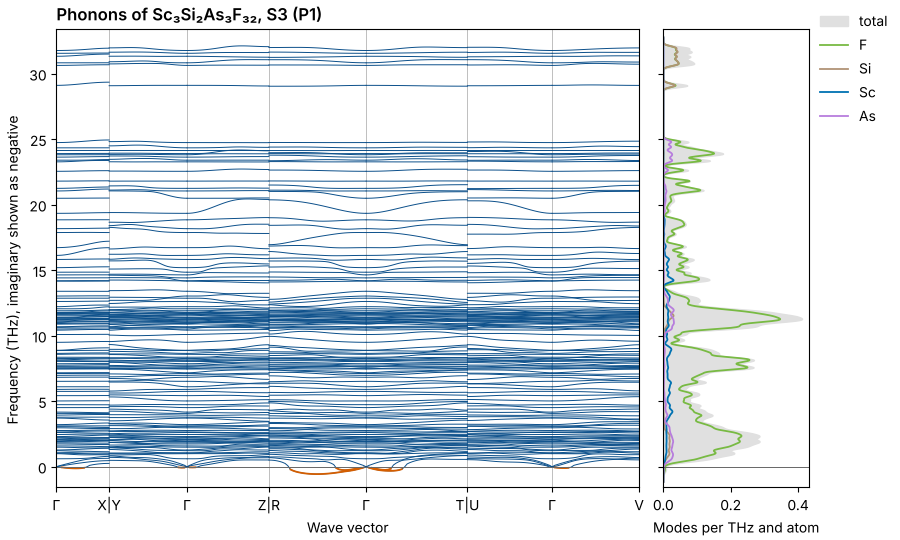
The phonon dispersion of S3, at +0.2 meV/atom, and its density of states by element, from finite displacements in a supercell of 1280 atoms in the learned potential, with no splitting of longitudinal and transverse optical modes at Γ. A branch dips to 0.57i THz, but only where it is interpolated: at the wave vectors that the supercell holds, none is imaginary. The search's smaller supercell had given 2.37i THz at q = (0, 0.5, 0.5), which this one doesn't bear out. The top tenth of the frequency range, which ends near 32.1 THz, is 50% Si and 50% F by kinetic energy, and the lowest 15% of the modes are 77% F.
